# Polymorphs under pressure: Na15TaVSbO15, polymorph F1

DFT here is VASP in r²SCAN+rVV10.

The nominal charges in Na15TaVSbO15 are Na +1, Ta +5, V +5, Sb +5 and O -2.

## The polymorphs of Na15TaVSbO15 under pressure

Pressure favours the denser polymorph, since its free energy rises at a rate equal to its volume. All are counted from F1, which has the lowest free energy at 300 K among those calculated in DFT, though it need not have the lowest static energy. To first order, one that lies ΔF above it and differs in volume by ΔV overtakes it at P = −ΔF/ΔV, where one GPa times one Å³ is 6.2415 meV. The static energy ΔE gives a second estimate, without vibrations or the orderings' entropy.

No new runs are needed for this. A static energy is that of the polymorph's lowest state, as it was relaxed for the ranking in r²SCAN+rVV10, with no spin–orbit coupling, and a volume is the mean over its states by their shares at 300 K. The free energies are those of the polymorphs' ranking, which adds the learned potential's harmonic vibrations and the orderings' entropy to DFT's energies. A relaxation settles a volume only roughly, so a ΔV within a chosen 0.5%, here 0.066 Å³/atom, is taken to leave the crossing unresolved.

| polymorph | volume (Å³/atom) | ΔV (Å³/atom) | ΔF at 300 K (meV/atom) | static ΔE (meV/atom) | crossing at 300 K (GPa) | static crossing (GPa) |
| --- | --- | --- | --- | --- | --- | --- |
| F1 | 13.298 | 0.000 | 0.00 | 0.00 | — | — |
| F2 | 13.380 | +0.082 | +0.28 | +0.53 | none | none |
| F3 | 13.377 | +0.079 | +2.53 | +3.15 | none | none |
| S4 | 13.254 | -0.044 | +2.57 | +4.27 | unresolved | unresolved |
| S8 | 13.027 | -0.271 | +2.79 | +2.12 | 1.65 | 1.25 |
| S7 | 13.271 | -0.027 | +3.25 | +3.35 | unresolved | unresolved |
| S9 | 13.126 | -0.172 | +3.41 | +3.59 | 3.18 | 3.34 |
| S5 | 13.405 | +0.107 | +3.42 | +4.17 | none | none |
| S10 | 13.104 | -0.194 | +3.47 | +3.69 | 2.87 | 3.05 |
| S23 | 13.409 | +0.111 | +5.56 | +7.76 | none | none |
| S19 | 13.429 | +0.131 | +5.99 | +7.47 | none | none |
| S67 | 13.519 | +0.221 | +12.03 | +13.16 | none | none |
| S146 | 13.540 | +0.242 | +16.48 | +18.94 | none | none |
| S232 | 13.265 | -0.033 | +23.01 | +25.42 | unresolved | unresolved |
| F4-1 | 13.529 | +0.231 | +29.33 | +33.67 | none | none |

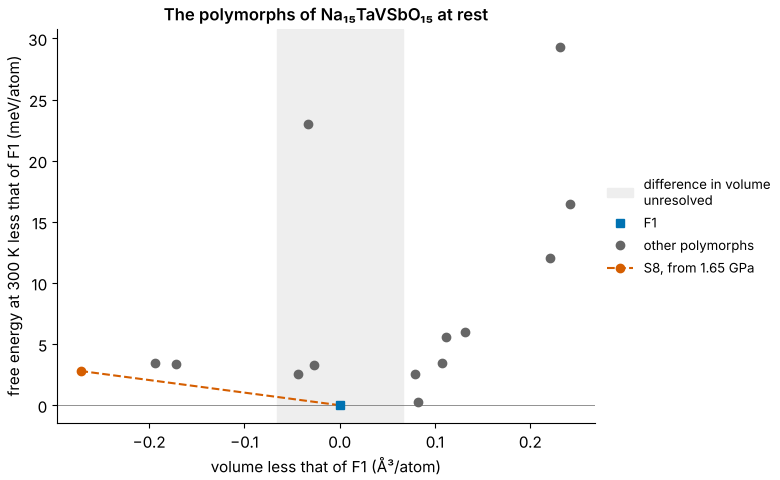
Each polymorph's free energy at 300 K against its static volume, both counted from those of F1. Pressure favours the points to the left. A dashed line leads to each polymorph that takes over, and its steepness is proportional to the pressure at which it does.

First order neglects that two polymorphs may compress differently, so it holds only at a pressure that is small beside the bulk modulus. That of F1 is 60.0 GPa, and the order is followed to a fifth of it, 12.0 GPa. At 300 K, S8 takes over from F1 at 2.79/(0.271 × 6.2415) = 1.65 GPa. Moving their difference in volume by 0.066 either way makes that 1.33 to 2.18 GPa, and each meV per atom of error in their free energies moves it by 0.59 GPa.

### How far to trust it

The thermal terms are the learned potential's and harmonic, which is poor for a polymorph with soft modes, and nothing here measures their error. The volumes are static ones at rest, so thermal expansion is left out. Only polymorphs that were calculated in DFT are compared, so a denser one that is high at rest would be missed, and so would decomposition into other compounds.
